# The electronic properties of each polymorph of LuTa3SeBr22

The nominal charges in LuTa3SeBr22 are Lu +3, Ta +5, Se +4 and Br -1. A search with a learned interatomic potential found its low states, of which a few were chosen to stand for the rest. The states were relaxed in DFT (VASP 6.6.1, r²SCAN+rVV10, PAW, a cutoff of 600 eV, no spin-orbit coupling and no U), keeping their symmetry. They were picked by the potential's energies, as the lowest states of the close polymorphs and of some unlike ones, with samples of the orderings, so some low states are left out. The relaxations used a coarser k-mesh than the final energies and bands. A structure is given by its space group, its conventional cell in Å and degrees, and one atom of each site, with its Wyckoff position and fractional coordinates. Wave vectors and meshes refer to the primitive cell that was calculated, which isn't always the one printed. An atom's neighbours are those within 1.2 times the distance of its nearest, with each distance scaled by the two atoms' covalent radii, and any within the sum of those radii.

The states, with their space group (at a looser tolerance than in the listed structures), their energy in meV per atom above the lowest in DFT and in the learned potential, their volume in Å³/atom, and their r²SCAN+rVV10 gap in eV:
S1 (an ordered state), P1: 0.0, 0.0, 31.28, 2.14 (3.49 in the hybrid)
S2 (an ordered state), P1: 0.0, +0.6, 31.28, 2.06 (3.39 in the hybrid)
S3 (an ordered state), P1: +1.3, +1.3, 31.39, 2.07 (3.42 in the hybrid)
S7 (an ordered state), Pc: +2.2, +2.8, 31.48, 1.92 (3.23 in the hybrid)
S8 (an ordered state), P1: +2.5, +3.0, 31.48, 1.95 (3.25 in the hybrid)
S6 (an ordered state), P1: +2.7, +2.5, 31.61, 1.99 (3.35 in the hybrid)
S4 (an ordered state), P1: +2.7, +2.1, 31.53, 2.07 (3.45 in the hybrid)
S5 (an ordered state), Pc: +3.3, +2.3, 31.62, 2.05 (3.43 in the hybrid)
F1-1 (one ordering of polymorph F1), P1: +11.4, +7.3, 31.67, 1.74 (3.19 in the hybrid)
F1-2 (an ordering of polymorph F1), P1: +12.9, +9.3, 31.51, 1.72 (3.17 in the hybrid)
S69 (an ordered state), P1: +18.6, +14.3, 34.77, 2.11 (3.54 in the hybrid)
S95 (an ordered state), P1: +19.7, +15.3, 31.90, 1.74 (3.07 in the hybrid)
S208 (an ordered state), P-1: +23.4, +19.5, 33.99, 2.02 (3.45 in the hybrid)
S306 (an ordered state), P1: +25.9, +21.8, 33.85, 2.13 (3.57 in the hybrid)
S1132 (an ordered state), Pc: +37.6, +35.0, 34.36, 2.09 (3.53 in the hybrid)
F1-SQS (a special quasirandom structure of polymorph F1), P1: +39.2, +37.3, 31.44, 1.14 (2.49 in the hybrid)
The hybrid's share of exact exchange is 1/ε∞. For S69, S95, S208, F1-SQS, F1-1, F1-2, S2, S3, S1132, S306, S6, S4, S5, S7 and S8 it was taken from another low structure's ε∞. Any other ordering takes its framework's.

The polymorphs in DFT, with the static energy of the lowest state calculated for each, in meV per atom above the lowest of all and then against the competing mixture:
S1: 0.0, +9.2
S2: 0.0, +9.2
S3: +1.3, +10.5
S7: +2.2, +11.4
S8: +2.5, +11.6
S4: +2.7, +11.9
S6: +2.7, +11.9
S5: +3.3, +12.5
F1: +11.4, +20.6
S69: +18.6, +27.8
S95: +19.7, +28.9
S208: +23.4, +32.5
S306: +25.9, +35.1
S1132: +37.6, +46.8
In static DFT LuTa3SeBr22 lies 9.2 meV/atom above TaBr5, LuBr3 and TaSeBr9, which are DFT's lowest mixture of the solids that the potential put in a mixture at any temperature. With the potential's free energies shifted by DFT, the lowest polymorph with DFT and its free energy above the products in meV per atom are S2 at +9.7 at 100 K, S2 at +10.6 at 300 K, S2 at +11.2 at 450 K, S2 at +35.2 at 600 K and S2 at +133.2 at 900 K. On that basis, at 100, 300 and 450 K LuTa3SeBr22 is unstable, and would split into LuBr3, TaBr5 and TaSeBr9; at 600 and 900 K it is unstable, and would split into LuBr3, Br2 gas, Se2Br2 gas and TaBr5 gas.

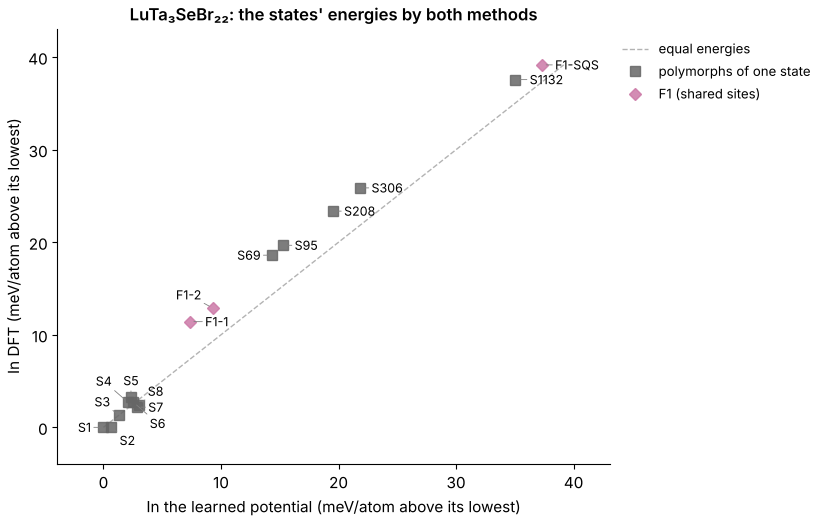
The static energies of the 16 states relaxed in r²SCAN+rVV10 against the learned potential's, by polymorph. Both put S1 lowest. After a common shift the two differ by 1.9 meV/atom, as a root mean square.

## Each polymorph's properties

Each polymorph has its own properties, averaged over its own orderings and no others. An ordering's share is the potential's, for all the orderings that it stands for, times the Boltzmann factor of what DFT changes in the energy of its cell. Where one ordering's DFT energy is rough, its polymorph keeps the potential's shares, and DFT moves no weight. An error of 1 meV per atom in a large cell is several kT, so DFT's shares can fall on one ordering by chance, and the average under the potential's own shares follows in brackets. The spread is that over the orderings. The polymorphs' properties are for static structures, with no thermal expansion and no shift of the gap by vibrations.

Polymorph S1, which is taken as one ordered structure:
volume: 31.28 Å³/atom
r²SCAN+rVV10 gap: 2.140 eV
r²SCAN+rVV10 direct gap: 2.166 eV
gap in the hybrid: 3.487 eV
mean inverse hole mass: 0.17 per electron mass
mean inverse electron mass: 0.15 per electron mass
framework's ε∞: 4.37

Polymorph S2, which is taken as one ordered structure:
volume: 31.28 Å³/atom
r²SCAN+rVV10 gap: 2.058 eV
r²SCAN+rVV10 direct gap: 2.111 eV
gap in the hybrid: 3.391 eV
mean inverse hole mass: 0.24 per electron mass
mean inverse electron mass: 0.29 per electron mass

Polymorph S3, which is taken as one ordered structure:
volume: 31.39 Å³/atom
r²SCAN+rVV10 gap: 2.070 eV
r²SCAN+rVV10 direct gap: 2.075 eV
gap in the hybrid: 3.424 eV
mean inverse hole mass: 0.16 per electron mass
mean inverse electron mass: 0.20 per electron mass

Polymorph S7, which is taken as one ordered structure:
volume: 31.48 Å³/atom
r²SCAN+rVV10 gap: 1.916 eV
r²SCAN+rVV10 direct gap: 1.996 eV
gap in the hybrid: 3.227 eV
mean inverse hole mass: 0.20 per electron mass
mean inverse electron mass: 1.00 per electron mass

Polymorph S8, which is taken as one ordered structure:
volume: 31.48 Å³/atom
r²SCAN+rVV10 gap: 1.947 eV
r²SCAN+rVV10 direct gap: 2.042 eV
gap in the hybrid: 3.249 eV
mean inverse hole mass: 0.18 per electron mass
mean inverse electron mass: 0.93 per electron mass

Polymorph S4, which is taken as one ordered structure:
volume: 31.53 Å³/atom
r²SCAN+rVV10 gap: 2.074 eV
r²SCAN+rVV10 direct gap: 2.077 eV
gap in the hybrid: 3.447 eV
mean inverse hole mass: 0.36 per electron mass
mean inverse electron mass: 0.13 per electron mass

Polymorph S6, which is taken as one ordered structure:
volume: 31.61 Å³/atom
r²SCAN+rVV10 gap: 1.990 eV
r²SCAN+rVV10 direct gap: 1.991 eV
gap in the hybrid: 3.346 eV
mean inverse hole mass: 0.10 per electron mass
mean inverse electron mass: 0.55 per electron mass

Polymorph S5, which is taken as one ordered structure:
volume: 31.62 Å³/atom
r²SCAN+rVV10 gap: 2.047 eV
r²SCAN+rVV10 direct gap: 2.048 eV
gap in the hybrid: 3.435 eV
mean inverse hole mass: 0.27 per electron mass
mean inverse electron mass: 0.15 per electron mass

Polymorph F1 at 100 K: F1-1 100%. That is 1.0 effective orderings, and DFT moved under 0.05% of the weight.
volume: 31.67 Å³/atom, spread 0.00 (31.67)
r²SCAN+rVV10 gap: 1.740 eV, spread 0.000 (1.740)
r²SCAN+rVV10 direct gap: 1.778 eV, spread 0.001 (1.778)
gap in the hybrid: 3.189 eV, spread 0.000 (3.189)
mean inverse hole mass: 0.14 per electron mass, spread 0.00 (0.14)
mean inverse electron mass: 0.15 per electron mass, spread 0.00 (0.15)

Polymorph F1 at 200 K: F1-1 98%, F1-2 2.1%. That is 1.0 effective orderings, and DFT moved 1.7% of the weight.
volume: 31.67 Å³/atom, spread 0.02 (31.67)
r²SCAN+rVV10 gap: 1.739 eV, spread 0.003 (1.740)
r²SCAN+rVV10 direct gap: 1.777 eV, spread 0.007 (1.778)
gap in the hybrid: 3.189 eV, spread 0.002 (3.189)
mean inverse hole mass: 0.14 per electron mass, spread 0.01 (0.14)
mean inverse electron mass: 0.15 per electron mass, spread 0.01 (0.15)

Polymorph F1 at 300 K: F1-1 91%, F1-2 9.0%. That is 1.2 effective orderings, and DFT moved 5.9% of the weight.
volume: 31.65 Å³/atom, spread 0.05 (31.66)
r²SCAN+rVV10 gap: 1.738 eV, spread 0.006 (1.739)
r²SCAN+rVV10 direct gap: 1.773 eV, spread 0.014 (1.776)
gap in the hybrid: 3.188 eV, spread 0.005 (3.189)
mean inverse hole mass: 0.13 per electron mass, spread 0.01 (0.14)
mean inverse electron mass: 0.14 per electron mass, spread 0.03 (0.15)

Polymorph F1 at 450 K: F1-1 78%, F1-2 22%. That is 1.5 effective orderings, and DFT moved 10% of the weight.
volume: 31.63 Å³/atom, spread 0.07 (31.65)
r²SCAN+rVV10 gap: 1.736 eV, spread 0.008 (1.737)
r²SCAN+rVV10 direct gap: 1.767 eV, spread 0.021 (1.772)
gap in the hybrid: 3.186 eV, spread 0.007 (3.187)
mean inverse hole mass: 0.13 per electron mass, spread 0.01 (0.13)
mean inverse electron mass: 0.13 per electron mass, spread 0.04 (0.14)

Polymorph F1 at 600 K: F1-1 68%, F1-2 32%. That is 1.8 effective orderings, and DFT moved 11% of the weight.
volume: 31.62 Å³/atom, spread 0.07 (31.63)
r²SCAN+rVV10 gap: 1.733 eV, spread 0.009 (1.736)
r²SCAN+rVV10 direct gap: 1.762 eV, spread 0.023 (1.767)
gap in the hybrid: 3.184 eV, spread 0.008 (3.186)
mean inverse hole mass: 0.12 per electron mass, spread 0.02 (0.13)
mean inverse electron mass: 0.12 per electron mass, spread 0.05 (0.13)

Polymorph F1 at 750 K: F1-1 60%, F1-2 40%. That is 1.9 effective orderings, and DFT moved 10% of the weight.
volume: 31.61 Å³/atom, spread 0.08 (31.62)
r²SCAN+rVV10 gap: 1.732 eV, spread 0.009 (1.734)
r²SCAN+rVV10 direct gap: 1.758 eV, spread 0.024 (1.763)
gap in the hybrid: 3.183 eV, spread 0.008 (3.184)
mean inverse hole mass: 0.12 per electron mass, spread 0.02 (0.13)
mean inverse electron mass: 0.11 per electron mass, spread 0.05 (0.12)

Polymorph F1 at 900 K: F1-1 55%, F1-2 45%. That is 2.0 effective orderings, and DFT moved 9.0% of the weight.
volume: 31.60 Å³/atom, spread 0.08 (31.61)
r²SCAN+rVV10 gap: 1.731 eV, spread 0.010 (1.733)
r²SCAN+rVV10 direct gap: 1.755 eV, spread 0.025 (1.760)
gap in the hybrid: 3.182 eV, spread 0.009 (3.183)
mean inverse hole mass: 0.12 per electron mass, spread 0.02 (0.12)
mean inverse electron mass: 0.11 per electron mass, spread 0.05 (0.11)

Polymorph F1 at 1050 K: F1-1 50%, F1-2 50%. That is 2.0 effective orderings, and DFT moved 7.9% of the weight.
volume: 31.59 Å³/atom, spread 0.08 (31.60)
r²SCAN+rVV10 gap: 1.730 eV, spread 0.010 (1.732)
r²SCAN+rVV10 direct gap: 1.753 eV, spread 0.025 (1.757)
gap in the hybrid: 3.181 eV, spread 0.009 (3.182)
mean inverse hole mass: 0.12 per electron mass, spread 0.02 (0.12)
mean inverse electron mass: 0.10 per electron mass, spread 0.05 (0.11)

Polymorph F1 at 1200 K: F1-2 53%, F1-1 47%. That is 2.0 effective orderings, and DFT moved 7.0% of the weight.
volume: 31.58 Å³/atom, spread 0.08 (31.60)
r²SCAN+rVV10 gap: 1.729 eV, spread 0.010 (1.731)
r²SCAN+rVV10 direct gap: 1.752 eV, spread 0.025 (1.755)
gap in the hybrid: 3.180 eV, spread 0.009 (3.182)
mean inverse hole mass: 0.12 per electron mass, spread 0.02 (0.12)
mean inverse electron mass: 0.10 per electron mass, spread 0.05 (0.10)

Polymorph F1 at 1500 K: F1-2 57%, F1-1 43%. That is 2.0 effective orderings, and DFT moved 5.5% of the weight.
volume: 31.58 Å³/atom, spread 0.08 (31.59)
r²SCAN+rVV10 gap: 1.728 eV, spread 0.010 (1.730)
r²SCAN+rVV10 direct gap: 1.749 eV, spread 0.025 (1.752)
gap in the hybrid: 3.180 eV, spread 0.008 (3.181)
mean inverse hole mass: 0.12 per electron mass, spread 0.02 (0.12)
mean inverse electron mass: 0.09 per electron mass, spread 0.05 (0.10)

Polymorph F1 at 1800 K: F1-2 61%, F1-1 39%. That is 1.9 effective orderings, and DFT moved 4.5% of the weight.
volume: 31.57 Å³/atom, spread 0.08 (31.58)
r²SCAN+rVV10 gap: 1.728 eV, spread 0.009 (1.729)
r²SCAN+rVV10 direct gap: 1.748 eV, spread 0.024 (1.750)
gap in the hybrid: 3.179 eV, spread 0.008 (3.180)
mean inverse hole mass: 0.11 per electron mass, spread 0.02 (0.12)
mean inverse electron mass: 0.09 per electron mass, spread 0.05 (0.09)

Polymorph S69, which is taken as one ordered structure:
volume: 34.77 Å³/atom
r²SCAN+rVV10 gap: 2.105 eV
r²SCAN+rVV10 direct gap: 2.105 eV
gap in the hybrid: 3.542 eV
mean inverse hole mass: 0.11 per electron mass
mean inverse electron mass: 0.07 per electron mass

Polymorph S95, which is taken as one ordered structure:
volume: 31.90 Å³/atom
r²SCAN+rVV10 gap: 1.738 eV
r²SCAN+rVV10 direct gap: 1.744 eV
gap in the hybrid: 3.072 eV
mean inverse hole mass: 0.20 per electron mass
mean inverse electron mass: 0.50 per electron mass

Polymorph S208, which is taken as one ordered structure:
volume: 33.99 Å³/atom
r²SCAN+rVV10 gap: 2.018 eV
r²SCAN+rVV10 direct gap: 2.043 eV
gap in the hybrid: 3.455 eV
mean inverse hole mass: 0.32 per electron mass
mean inverse electron mass: 0.13 per electron mass

Polymorph S306, which is taken as one ordered structure:
volume: 33.85 Å³/atom
r²SCAN+rVV10 gap: 2.129 eV
r²SCAN+rVV10 direct gap: 2.147 eV
gap in the hybrid: 3.566 eV
mean inverse hole mass: 0.03 per electron mass
mean inverse electron mass: 0.06 per electron mass

Polymorph S1132, which is taken as one ordered structure:
volume: 34.36 Å³/atom
r²SCAN+rVV10 gap: 2.089 eV
r²SCAN+rVV10 direct gap: 2.113 eV
gap in the hybrid: 3.534 eV
mean inverse hole mass: 0.34 per electron mass
mean inverse electron mass: 1.21 per electron mass

The average r²SCAN+rVV10 gap of polymorph F1 at 300 K, as each ordering's share times its value:
F1-1: 0.9102 × 1.740 = 1.5835
F1-2: 0.0898 × 1.720 = 0.1545
The sum is 1.7380 over shares of 1.0000, which gives 1.738 eV.

The average r²SCAN+rVV10 gap of polymorph F1 at 900 K, as each ordering's share times its value:
F1-1: 0.5467 × 1.740 = 0.9511
F1-2: 0.4533 × 1.720 = 0.7798
The sum is 1.7309 over shares of 1.0000, which gives 1.731 eV.

The mean density of states of polymorph F1 at 300 K, per eV and atom, every 0.2 eV from -8 eV, with each ordering's valence top or Fermi level at 0:
0.00 0.00 0.00 0.00 0.00 0.00 0.00 0.00 0.00 0.00 0.00 0.15 0.50 0.09 0.19 0.17 0.12 0.35 0.39 0.91 2.23 0.94 0.96 1.27 1.28 1.27 1.16 1.00 0.91 0.94 1.06 1.15 1.19 1.35 1.48 1.45 1.50 1.36 1.01 0.42 0.25 0.02 0.00 0.00 0.00 0.00 0.00 0.00 0.07 0.33 0.63 1.03 1.06 0.87 0.45 0.02 0.00 0.00 0.00 0.00 0.06 0.51 0.58 0.60 0.21 0.53 0.38 0.28 0.16 0.01 0.01 0.02 0.10 0.33 0.42 0.28 0.25 0.27 0.38

The mean density of states of polymorph F1 at 900 K, per eV and atom, every 0.2 eV from -8 eV, with each ordering's valence top or Fermi level at 0:
0.00 0.00 0.00 0.00 0.00 0.00 0.00 0.00 0.00 0.00 0.00 0.17 0.47 0.11 0.22 0.14 0.15 0.36 0.39 1.19 1.99 0.90 0.97 1.29 1.27 1.28 1.14 0.96 0.91 0.95 1.07 1.17 1.20 1.35 1.46 1.44 1.48 1.34 0.99 0.41 0.24 0.02 0.00 0.00 0.00 0.00 0.00 0.00 0.08 0.33 0.68 1.03 1.02 0.86 0.43 0.02 0.00 0.00 0.00 0.00 0.12 0.50 0.59 0.51 0.32 0.50 0.36 0.26 0.16 0.01 0.01 0.02 0.13 0.34 0.39 0.26 0.26 0.29 0.38

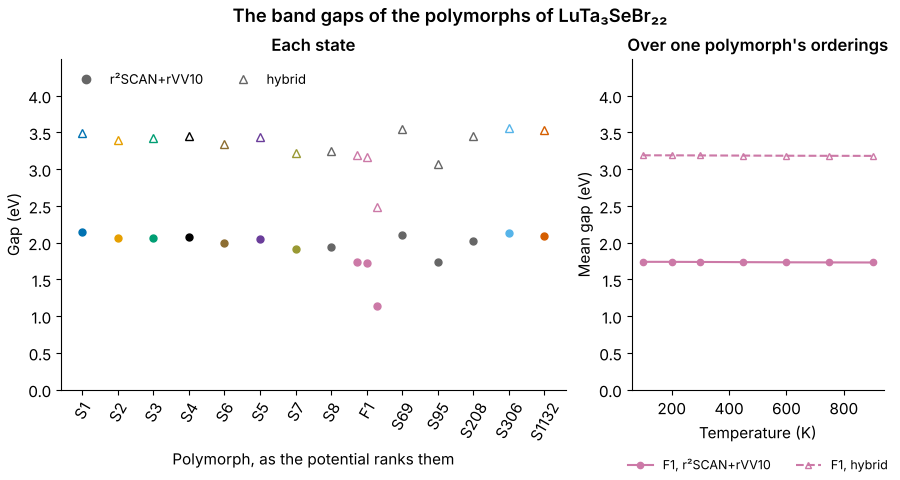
Left, the gaps of each polymorph's states that have DFT, with the hybrid's as triangles; in r²SCAN+rVV10 S1 has 2.14 eV. Right, each polymorph with shared sites averaged over its own static orderings alone, with their spread shaded. In r²SCAN+rVV10 F1 has 1.74 eV at 300 K and 1.73 at 900 K.

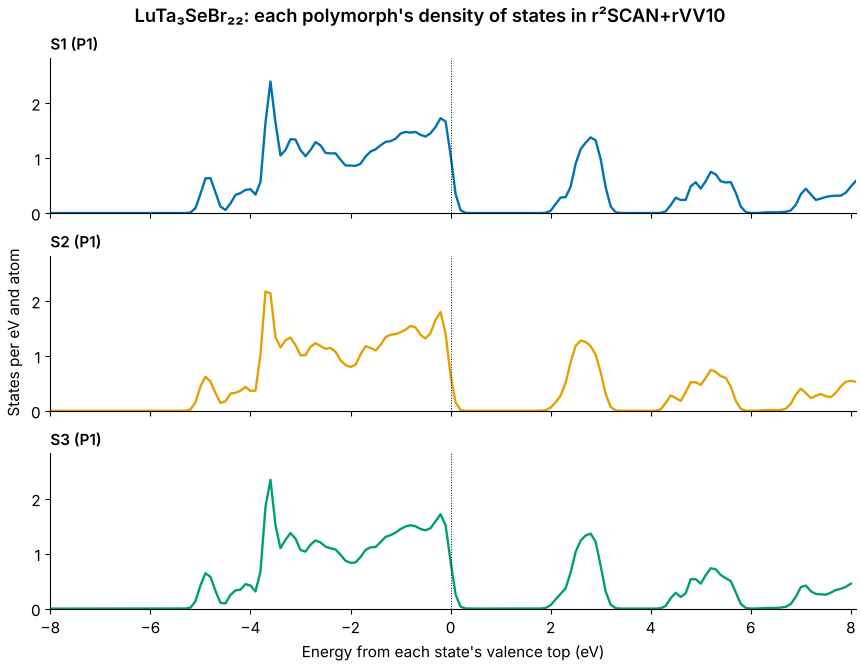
The density of states of S1, S2 and S3, the lowest 3 polymorphs in the potential at 300 K that have DFT. Each state's valence top is put at 0, and each is smeared by 0.1 eV.
